# Raman spectra of a single crystal: K2Na2Ca10Ag3HgCl28, polymorph F1

The nominal charges in K2Na2Ca10Ag3HgCl28 are K +1, Na +1, Ca +2, Ag +1, Hg +1 and Cl -1.

The state of this polymorph that was run is F1-1.

The modes are from r²SCAN+rVV10, and the response to a field from HSE06, in our DFT code. The log of the vibrations tells of the spins.

A single crystal shows a mode's Raman tensor entry by entry. With the laser polarised along i and the analyser along j, a line's area goes as the square of the entry ij, summed over a degenerate mode's partners, times (ν₀ − ν)⁴ (n + 1)/ν, as in a powder. The tensors are those calculated for the Raman spectrum, in the Cartesian axes of the relaxed cell, and are printed in its log.

The largest area is that of the mode at 31 cm⁻¹ (A) in the geometry xx, where the squared entry is 0.1076 Å⁴/amu. With that as 100, at 532 nm and 300 K, the areas are:

| cm⁻¹ | Symmetry | xx | yy | zz | yz | xz | xy |
| --- | --- | --- | --- | --- | --- | --- | --- |
| 29.3 | A | 4.8 | 41.8 | 60.0 | 33.1 | 18.2 | 0.0 |
| 30.6 | A | 100.0 | 0.2 | 0.5 | 0.0 | 13.3 | 15.0 |
| 33.9 | A | 63.4 | 5.2 | 0.4 | 4.5 | 21.6 | 0.1 |
| 36.3 | A | 10.1 | 61.4 | 8.2 | 11.9 | 18.2 | 1.0 |
| 39.1 | A | 1.0 | 5.3 | 1.0 | 5.4 | 3.0 | 0.5 |
| 41.1 | A | 0.1 | 0.0 | 0.0 | 0.3 | 5.8 | 0.0 |
| 41.9 | A | 36.0 | 33.4 | 0.2 | 1.9 | 7.3 | 0.1 |
| 43.2 | A | 2.0 | 8.6 | 0.3 | 0.5 | 3.3 | 0.2 |
| 46.4 | A | 0.3 | 2.3 | 0.1 | 0.0 | 1.2 | 1.9 |
| 51.6 | A | 1.3 | 0.6 | 1.5 | 0.1 | 0.2 | 1.2 |
| 52.4 | A | 17.1 | 0.4 | 2.1 | 2.4 | 5.8 | 0.0 |
| 53.2 | A | 4.9 | 0.0 | 1.4 | 1.0 | 3.5 | 0.6 |
| 54.1 | A | 1.3 | 0.6 | 3.3 | 0.1 | 5.2 | 3.3 |
| 55.4 | A | 0.1 | 12.2 | 3.0 | 1.7 | 5.9 | 1.0 |
| 57.7 | A | 1.9 | 0.0 | 0.0 | 0.7 | 0.0 | 0.1 |
| 60.2 | A | 2.0 | 0.8 | 1.8 | 0.7 | 0.3 | 1.6 |
| 60.5 | A | 0.1 | 2.8 | 2.6 | 0.1 | 1.1 | 0.1 |
| 63.4 | A | 0.1 | 3.1 | 8.9 | 0.1 | 1.5 | 0.8 |
| 64.4 | A | 2.3 | 3.7 | 0.1 | 0.0 | 0.8 | 0.3 |
| 66.1 | A | 0.0 | 37.1 | 0.8 | 2.7 | 1.9 | 0.1 |
| 68.5 | A | 6.3 | 5.3 | 0.1 | 0.6 | 6.1 | 0.1 |
| 70.6 | A | 0.7 | 0.2 | 1.4 | 0.1 | 0.0 | 0.0 |
| 71.0 | A | 2.6 | 0.0 | 2.6 | 0.0 | 0.8 | 0.1 |
| 75.6 | A | 0.6 | 1.0 | 0.7 | 2.1 | 1.2 | 0.0 |
| 76.2 | A | 0.8 | 0.5 | 0.7 | 0.0 | 1.8 | 0.0 |
| 79.3 | A | 2.5 | 0.1 | 9.5 | 3.4 | 0.0 | 0.0 |
| 81.0 | A | 2.9 | 6.1 | 13.7 | 2.4 | 1.0 | 0.0 |
| 82.0 | A | 8.7 | 6.3 | 1.4 | 1.1 | 0.1 | 0.6 |
| 82.7 | A | 5.8 | 7.7 | 8.9 | 1.3 | 0.1 | 2.6 |
| 85.8 | A | 0.0 | 0.1 | 2.3 | 0.0 | 0.3 | 0.3 |
| 86.9 | A | 22.8 | 0.6 | 0.1 | 0.4 | 0.0 | 1.6 |
| 87.8 | A | 0.3 | 1.3 | 0.1 | 0.5 | 0.0 | 0.0 |
| 90.1 | A | 2.9 | 0.3 | 3.0 | 0.1 | 7.2 | 0.3 |
| 90.8 | A | 0.3 | 6.8 | 10.1 | 0.1 | 0.8 | 0.1 |
| 91.4 | A | 2.8 | 19.7 | 16.0 | 0.0 | 7.3 | 0.0 |
| 93.0 | A | 0.8 | 7.0 | 0.6 | 2.2 | 0.4 | 0.2 |
| 93.5 | A | 8.6 | 0.3 | 0.1 | 0.0 | 0.0 | 0.1 |
| 98.0 | A | 2.8 | 0.2 | 1.7 | 1.2 | 0.2 | 0.0 |
| 98.7 | A | 12.3 | 0.4 | 0.0 | 0.0 | 3.2 | 0.5 |
| 100.2 | A | 1.0 | 4.3 | 16.1 | 0.1 | 2.6 | 0.4 |
| 101.4 | A | 17.4 | 2.5 | 2.3 | 0.1 | 0.3 | 0.9 |
| 102.2 | A | 19.1 | 0.1 | 3.6 | 0.4 | 0.9 | 0.8 |
| 104.1 | A | 8.7 | 8.6 | 0.3 | 0.1 | 0.1 | 0.0 |
| 105.1 | A | 7.0 | 2.1 | 3.0 | 0.8 | 0.4 | 0.0 |
| 107.4 | A | 1.1 | 0.3 | 0.6 | 0.7 | 0.7 | 0.2 |
| 109.0 | A | 0.4 | 5.1 | 1.4 | 5.7 | 0.1 | 0.0 |
| 110.4 | A | 0.2 | 0.1 | 1.8 | 0.6 | 0.1 | 0.2 |
| 111.5 | A | 17.6 | 0.3 | 0.1 | 0.4 | 4.9 | 0.0 |
| 112.6 | A | 0.2 | 2.2 | 0.0 | 0.1 | 7.2 | 0.5 |
| 116.2 | A | 1.7 | 0.2 | 2.0 | 2.4 | 2.3 | 0.1 |
| 117.1 | A | 0.0 | 3.2 | 0.1 | 0.0 | 2.1 | 0.0 |
| 118.6 | A | 1.2 | 2.5 | 4.6 | 0.1 | 1.4 | 1.4 |
| 121.1 | A | 1.5 | 0.1 | 3.9 | 5.2 | 1.0 | 0.0 |
| 121.5 | A | 0.1 | 0.1 | 0.1 | 0.6 | 1.2 | 0.0 |
| 123.5 | A | 8.0 | 0.8 | 4.9 | 2.5 | 0.4 | 0.8 |
| 124.4 | A | 0.0 | 2.3 | 0.6 | 1.0 | 0.0 | 0.0 |
| 124.9 | A | 11.4 | 4.2 | 3.3 | 0.0 | 0.6 | 0.0 |
| 128.0 | A | 28.2 | 1.3 | 2.9 | 0.4 | 2.4 | 2.1 |
| 129.3 | A | 3.9 | 0.0 | 0.8 | 3.6 | 0.6 | 0.0 |
| 129.6 | A | 0.0 | 6.1 | 0.6 | 0.0 | 0.1 | 0.0 |
| 132.4 | A | 0.8 | 0.7 | 2.8 | 0.6 | 0.0 | 0.2 |
| 134.0 | A | 0.0 | 12.9 | 5.4 | 0.0 | 0.0 | 0.0 |
| 136.5 | A | 7.4 | 0.1 | 12.9 | 1.0 | 0.2 | 0.2 |
| 138.3 | A | 22.2 | 0.6 | 6.6 | 0.0 | 3.7 | 0.0 |
| 138.8 | A | 1.1 | 7.9 | 5.8 | 0.2 | 0.0 | 0.1 |
| 141.4 | A | 2.5 | 0.4 | 2.4 | 0.2 | 1.0 | 0.0 |
| 143.6 | A | 2.8 | 1.4 | 2.1 | 0.7 | 0.1 | 0.1 |
| 144.4 | A | 0.1 | 0.0 | 2.0 | 0.1 | 2.9 | 0.1 |
| 147.8 | A | 0.6 | 1.9 | 0.1 | 0.0 | 0.9 | 0.5 |
| 149.5 | A | 1.2 | 0.0 | 0.3 | 0.4 | 0.0 | 0.9 |
| 150.5 | A | 4.5 | 2.1 | 0.5 | 1.3 | 0.1 | 0.1 |
| 151.7 | A | 2.5 | 3.7 | 4.3 | 0.4 | 0.3 | 0.8 |
| 153.1 | A | 9.0 | 12.5 | 0.2 | 2.3 | 0.5 | 0.2 |
| 155.7 | A | 2.1 | 8.7 | 4.8 | 0.0 | 2.8 | 0.1 |
| 157.1 | A | 6.6 | 1.1 | 6.5 | 0.0 | 0.0 | 0.0 |
| 158.6 | A | 0.0 | 1.3 | 1.1 | 0.2 | 0.1 | 0.0 |
| 160.2 | A | 0.1 | 4.3 | 0.1 | 0.1 | 0.0 | 0.1 |
| 161.4 | A | 0.1 | 14.9 | 0.5 | 2.0 | 0.0 | 0.1 |
| 164.1 | A | 1.1 | 5.8 | 0.0 | 0.1 | 1.1 | 0.0 |
| 165.0 | A | 0.2 | 0.0 | 0.6 | 0.2 | 0.8 | 0.0 |
| 166.6 | A | 2.5 | 0.3 | 1.3 | 1.3 | 0.2 | 0.2 |
| 167.8 | A | 0.1 | 0.7 | 0.4 | 0.0 | 0.6 | 0.1 |
| 169.4 | A | 3.1 | 0.6 | 1.6 | 0.1 | 0.3 | 0.2 |
| 171.1 | A | 0.3 | 4.9 | 0.2 | 0.3 | 0.1 | 0.6 |
| 172.7 | A | 1.8 | 2.0 | 0.2 | 0.3 | 1.3 | 0.1 |
| 174.6 | A | 20.0 | 1.7 | 3.7 | 0.1 | 0.0 | 0.1 |
| 175.4 | A | 0.1 | 0.3 | 0.3 | 0.0 | 1.4 | 0.0 |
| 176.9 | A | 1.1 | 0.9 | 0.7 | 1.7 | 0.3 | 0.0 |
| 178.5 | A | 0.0 | 2.5 | 0.9 | 0.0 | 0.7 | 0.1 |
| 179.4 | A | 3.6 | 4.2 | 4.2 | 0.1 | 0.3 | 0.0 |
| 182.8 | A | 0.8 | 0.1 | 0.5 | 0.1 | 0.0 | 0.0 |
| 183.2 | A | 13.8 | 32.8 | 2.8 | 3.5 | 0.2 | 0.4 |
| 187.2 | A | 0.0 | 4.1 | 1.2 | 0.2 | 0.5 | 0.0 |
| 189.1 | A | 0.7 | 1.2 | 0.0 | 0.0 | 1.0 | 0.0 |
| 190.7 | A | 2.3 | 1.2 | 0.1 | 0.0 | 0.2 | 0.0 |
| 191.2 | A | 0.0 | 0.8 | 0.4 | 0.0 | 2.3 | 0.1 |
| 191.5 | A | 0.1 | 3.9 | 0.1 | 0.0 | 0.3 | 0.0 |
| 194.4 | A | 4.6 | 0.1 | 3.0 | 0.3 | 0.1 | 0.0 |
| 198.8 | A | 7.6 | 0.1 | 0.3 | 0.0 | 0.6 | 0.5 |
| 200.8 | A | 0.2 | 0.5 | 12.4 | 0.1 | 0.4 | 0.4 |
| 202.5 | A | 4.6 | 2.3 | 3.1 | 0.0 | 3.4 | 0.9 |
| 205.5 | A | 0.5 | 0.8 | 0.1 | 1.5 | 0.1 | 0.0 |
| 207.4 | A | 2.6 | 0.2 | 2.7 | 1.9 | 0.0 | 0.2 |
| 208.8 | A | 0.7 | 0.0 | 1.5 | 1.3 | 1.1 | 0.0 |
| 211.2 | A | 0.0 | 0.7 | 0.7 | 0.3 | 1.2 | 0.9 |
| 211.6 | A | 0.2 | 0.8 | 0.7 | 0.5 | 0.0 | 0.0 |
| 213.7 | A | 0.0 | 0.3 | 2.8 | 0.6 | 0.1 | 0.1 |
| 214.6 | A | 1.2 | 0.0 | 0.9 | 0.1 | 0.2 | 0.1 |
| 217.3 | A | 3.2 | 0.0 | 0.2 | 0.0 | 0.0 | 0.0 |
| 219.9 | A | 0.3 | 0.7 | 0.2 | 0.0 | 0.0 | 1.8 |
| 220.7 | A | 0.2 | 0.0 | 1.8 | 0.1 | 0.0 | 0.2 |
| 222.0 | A | 0.9 | 1.3 | 0.0 | 0.5 | 0.9 | 0.9 |
| 225.5 | A | 0.6 | 0.1 | 0.0 | 0.0 | 0.0 | 0.0 |
| 229.0 | A | 10.0 | 1.2 | 0.2 | 0.6 | 0.9 | 0.2 |
| 233.7 | A | 1.3 | 0.3 | 0.4 | 0.2 | 1.6 | 0.3 |
| 239.7 | A | 4.6 | 0.1 | 1.2 | 0.8 | 0.9 | 0.1 |
| 241.8 | A | 0.8 | 3.9 | 0.2 | 0.4 | 1.2 | 0.3 |
| 246.1 | A | 1.4 | 0.0 | 2.1 | 0.0 | 0.0 | 0.0 |
| 246.7 | A | 0.8 | 2.7 | 1.7 | 0.0 | 1.1 | 0.0 |
| 248.7 | A | 4.0 | 2.3 | 0.6 | 0.3 | 1.4 | 0.2 |
| 249.1 | A | 1.5 | 5.3 | 0.6 | 1.0 | 0.3 | 0.1 |
| 250.0 | A | 1.3 | 0.0 | 0.0 | 0.1 | 0.1 | 0.0 |
| 251.7 | A | 0.8 | 1.6 | 0.6 | 0.1 | 0.4 | 0.3 |
| 253.2 | A | 7.9 | 1.2 | 0.0 | 0.0 | 1.0 | 0.0 |
| 255.7 | A | 0.0 | 2.5 | 0.0 | 3.5 | 0.0 | 0.2 |
| 256.5 | A | 3.1 | 0.0 | 1.4 | 0.0 | 1.1 | 0.1 |
| 257.5 | A | 9.4 | 0.2 | 1.0 | 0.0 | 0.0 | 0.1 |
| 259.7 | A | 0.3 | 1.8 | 1.1 | 0.1 | 0.1 | 0.1 |
| 261.9 | A | 0.2 | 0.9 | 1.3 | 0.1 | 3.2 | 0.0 |
| 264.8 | A | 4.8 | 0.5 | 0.4 | 0.1 | 0.2 | 0.0 |
| 268.4 | A | 0.1 | 0.3 | 0.4 | 0.9 | 1.0 | 0.1 |
| 270.3 | A | 3.3 | 4.2 | 0.6 | 0.0 | 1.0 | 0.0 |
| 271.8 | A | 0.6 | 2.6 | 0.3 | 2.3 | 0.4 | 0.0 |
| 276.7 | A | 1.0 | 9.4 | 0.3 | 4.9 | 0.5 | 0.0 |
| 281.6 | A | 0.0 | 0.9 | 3.5 | 1.7 | 1.1 | 0.0 |

The polar modes' values are for transverse waves, and a geometry that makes a longitudinal or an oblique wave would shift them.

The Raman tensors are static ones, which hold for a laser well below the crystal's electronic transitions. On its k-mesh, r²SCAN+rVV10 gives a gap of 0.53 eV and a smallest direct gap of 1.39 eV. The HSE06 run for the field gives a gap of 1.17 eV on its own mesh. The laser's 2.33 eV is above every gap calculated here, so the crystal is likely to absorb the light and scatter it resonantly.

These gaps are only a guide to where absorption starts, since semilocal functionals tend to make gaps too small, a k-mesh can miss the band edges, and excitons are left out. The modes' frequencies and symmetries don't depend on the laser, but the strengths are those of scattering far from resonance, and a spectrum measured with this laser may have different ones.

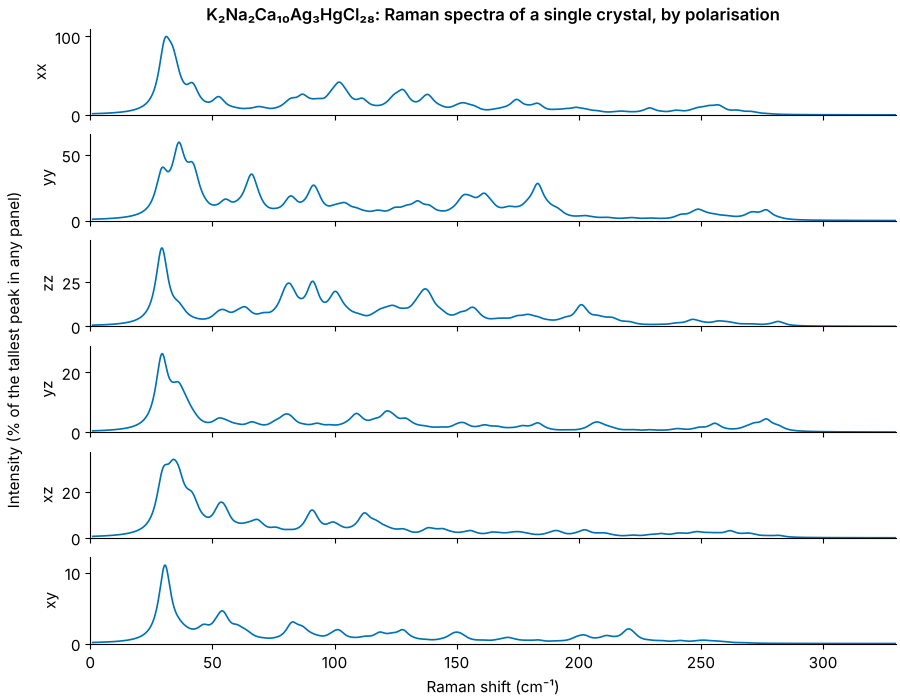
The Raman spectra of a single crystal of polymorph F1 of K2Na2Ca10Ag3HgCl28 at 532 nm and 300 K, with resonance left out. Each panel's two letters are the Cartesian axes along which the incoming and the scattered light are polarised, and each has its own scale. Lines are drawn 6 cm⁻¹ wide.
